# Phonon polaritons: K3TaNbRuO9, polymorph F1

The nominal charges in K3TaNbRuO9 are K +1, Ta +5, Nb +5, Ru +5 and O -2.

## Ordering S67 (P1)

It stands for 50% of the polymorph at 300 K. Its modes are its own, so what follows isn't averaged with other orderings.

The modes are from r²SCAN+rVV10 with a Hubbard U of 3.45 eV on Ru, and the response to a field from HSE06, in our DFT code. The log of the vibrations tells of the spins and the U.

Light and a polar vibration of the same frequency mix into a phonon polariton. Its wave vector is k = 2πν√ε(ν), where ε(ν) is ε∞ plus each mode's S/(ν₀² − ν²). The strengths S follow from the Born charges and the modes, and are printed in the log of the infrared spectrum.

With ε∞ of 6.462, 6.492 and 6.328 along x, y and z, and without damping, these give the following. A dash marks a negative permittivity, at which no wave travels. Only the diagonal is used, which is approximate in a crystal of this low symmetry.

| cm⁻¹ | ε xx | ε yy | ε zz | k/2π along x, y, z's fields (cm⁻¹) |
| --- | --- | --- | --- | --- |
| 15.4 | 139.48 | 149.15 | 151.47 | 182 188 190 |
| 30.4 | 146.34 | 156.69 | 161.98 | 368 381 387 |
| 45.4 | 161.51 | 172.67 | 189.18 | 577 597 624 |
| 60.4 | 251.66 | 240.89 | 451.15 | 958 937 1283 |
| 75.4 | 205.46 | 318.06 | 195.15 | 1081 1345 1053 |
| 90.4 | 237.43 | 261.01 | 200.90 | 1393 1460 1281 |
| 105.4 | 437.65 | 533.52 | 388.37 | 2205 2435 2077 |
| 120.4 | -1142.07 | -1375.05 | -14.49 | – – – |
| 135.4 | -559.90 | -753.94 | -1408.39 | – – – |
| 150.4 | 150.18 | 319.34 | -121.07 | 1843 2688 – |
| 165.4 | -93.22 | -84.86 | -77.06 | – – – |
| 180.4 | -68.24 | -68.21 | -202.70 | – – – |
| 195.4 | 146.36 | 364.57 | 12.65 | 2364 3731 695 |
| 210.4 | 82.48 | -249.76 | -81.18 | 1911 – – |
| 225.4 | 73.44 | -22.42 | -79.38 | 1932 – – |
| 240.4 | 1376.65 | 428.98 | 2805.16 | 8920 4979 12732 |
| 255.4 | -67.37 | -55.68 | -57.35 | – – – |
| 270.4 | -38.70 | -27.96 | -30.27 | – – – |
| 285.4 | -44.25 | -18.07 | -28.28 | – – – |
| 300.4 | -18.08 | -3.36 | -16.76 | – – – |
| 315.4 | 13.53 | -35.23 | -19.84 | 1160 – – |
| 330.4 | 57.17 | 26.35 | 7.34 | 2498 1696 895 |
| 345.4 | -24.79 | -25.41 | -30.38 | – – – |
| 360.4 | -3.71 | -8.38 | -13.89 | – – – |
| 375.4 | -12.87 | -11.85 | -9.92 | – – – |
| 390.4 | -7.01 | -7.93 | 24.26 | – – 1923 |
| 405.4 | -1.04 | -0.38 | 23.80 | – – 1978 |
| 420.4 | -2.32 | -2.47 | -1.94 | – – – |
| 435.4 | 1.74 | 1.23 | 0.61 | 575 483 339 |
| 450.4 | 4.88 | 5.39 | 4.76 | 995 1046 983 |
| 465.4 | 11.24 | 11.14 | 4.84 | 1560 1554 1024 |
| 480.4 | -65.69 | -24.59 | 13.07 | – – 1737 |
| 495.4 | 29.57 | 44.71 | 25.76 | 2694 3313 2514 |
| 510.4 | 21.78 | 7.63 | 148.02 | 2382 1410 6210 |
| 525.4 | -32.25 | -45.94 | 125.15 | – – 5878 |
| 540.4 | -132.85 | -73.81 | -64.61 | – – – |
| 555.4 | -31.45 | -31.37 | -30.68 | – – – |
| 570.4 | -22.48 | -20.96 | -15.77 | – – – |
| 585.4 | -15.66 | -16.55 | -20.99 | – – – |
| 600.4 | -13.20 | -13.51 | -14.00 | – – – |
| 615.4 | -10.45 | -10.60 | -10.91 | – – – |
| 630.4 | -8.55 | -8.63 | -8.83 | – – – |
| 645.4 | -7.10 | -7.15 | -7.27 | – – – |
| 660.4 | -5.92 | -5.96 | -6.03 | – – – |
| 675.4 | -4.95 | -4.97 | -5.01 | – – – |
| 690.4 | -4.12 | -4.13 | -4.15 | – – – |
| 705.4 | -3.40 | -3.41 | -3.41 | – – – |
| 720.4 | -2.76 | -2.77 | -2.77 | – – – |
| 735.4 | -2.20 | -2.20 | -2.19 | – – – |
| 750.4 | -1.68 | -1.68 | -1.66 | – – – |
| 765.4 | -1.18 | -1.19 | -1.13 | – – – |
| 780.4 | -0.42 | -0.53 | -0.17 | – – – |
| 795.4 | -1.04 | -1.40 | -0.84 | – – – |
| 810.4 | -0.31 | -0.34 | -0.34 | – – – |
| 825.4 | 0.08 | 0.07 | 0.08 | 230 220 228 |
| 840.4 | 0.45 | 0.33 | 0.29 | 566 481 450 |
| 855.4 | 0.50 | 0.67 | 0.57 | 607 699 645 |
| 870.4 | 0.82 | 0.81 | 0.62 | 790 783 685 |
| 885.4 | 1.11 | 1.21 | 1.03 | 932 974 900 |
| 900.4 | 0.01 | 1.25 | 1.23 | 97 1007 1000 |
| 915.4 | 1.44 | 1.46 | 1.45 | 1099 1107 1102 |
| 930.4 | 1.66 | 1.68 | 1.65 | 1199 1204 1196 |
| 945.4 | 1.85 | 1.86 | 1.83 | 1285 1290 1280 |
| 960.4 | 2.02 | 2.03 | 2.00 | 1365 1369 1358 |
| 975.4 | 2.18 | 2.19 | 2.16 | 1440 1444 1432 |
| 990.4 | 2.33 | 2.34 | 2.30 | 1512 1516 1503 |
| 1005.4 | 2.47 | 2.49 | 2.44 | 1581 1585 1571 |
| 1020.4 | 2.61 | 2.62 | 2.57 | 1647 1652 1637 |
| 1035.4 | 2.73 | 2.75 | 2.70 | 1711 1716 1700 |
| 1050.4 | 2.85 | 2.87 | 2.81 | 1774 1779 1762 |
| 1065.4 | 2.97 | 2.98 | 2.93 | 1835 1840 1822 |
| 1080.4 | 3.07 | 3.09 | 3.03 | 1894 1900 1881 |
| 1095.4 | 3.18 | 3.19 | 3.13 | 1953 1958 1939 |
| 1110.4 | 3.28 | 3.29 | 3.23 | 2010 2015 1995 |
| 1125.4 | 3.37 | 3.39 | 3.32 | 2066 2071 2050 |

Where some of the whole tensor's principal values are negative and others positive the crystal is hyperbolic, and guides light on cones. These are the ranges over which the number of negative values stays the same, leaving out those narrower than 3 cm⁻¹:

| From (cm⁻¹) | To (cm⁻¹) | Signs |
| --- | --- | --- |
| 63 | 69 | one principal value negative |
| 118 | 125 | two negative |
| 128 | 132 | two negative |
| 135 | 138 | all three negative |
| 148 | 151 | two negative |
| 154 | 157 | two negative |
| 158 | 163 | all three negative |
| 182 | 187 | all three negative |
| 190 | 193 | all three negative |
| 215 | 220 | all three negative |
| 221 | 225 | all three negative |
| 226 | 231 | all three negative |
| 234 | 238 | all three negative |
| 254 | 259 | all three negative |
| 262 | 267 | all three negative |
| 268 | 271 | all three negative |
| 273 | 277 | all three negative |
| 278 | 282 | all three negative |
| 288 | 292 | all three negative |
| 294 | 298 | all three negative |
| 338 | 348 | all three negative |
| 349 | 360 | all three negative |
| 362 | 377 | all three negative |
| 378 | 381 | all three negative |
| 382 | 388 | all three negative |
| 394 | 398 | all three negative |
| 399 | 403 | all three negative |
| 406 | 414 | all three negative |
| 417 | 427 | all three negative |
| 514 | 518 | one principal value negative |
| 525 | 529 | two negative |
| 533 | 539 | two negative |
| 539 | 543 | all three negative |
| 550 | 557 | all three negative |
| 561 | 572 | all three negative |
| 573 | 578 | all three negative |
| 582 | 589 | all three negative |
| 589 | 778 | all three negative |
| 778 | 785 | two negative |
| 785 | 789 | all three negative |
| 789 | 793 | two negative |
| 793 | 805 | all three negative |
| 806 | 822 | all three negative |

A flat face binds a surface polariton near where ε rises through −1, and a small sphere resonates where it rises through −2. Taking each axis as if it were isotropic, and leaving out crossings that lie within 1 cm⁻¹ of a mode with strength along that axis:

| Axis | ε = −1 (cm⁻¹) | ε = −2 (cm⁻¹) |
| --- | --- | --- |
| x | 64, 139, 143, 181, 194, 306, 330, 425, 482, 513, 526, 536, 770, 789, 796 | 64, 139, 143, 181, 193, 305, 320, 330, 361, 422, 482, 513, 526, 536, 741, 786 |
| y | 117, 130, 144, 150, 181, 193, 287, 301, 307, 316, 319, 426, 507, 516, 520, 526, 536, 543, 771, 787, 797 | 117, 130, 144, 150, 181, 193, 287, 301, 307, 316, 319, 422, 507, 516, 520, 526, 536, 543, 741, 794 |
| z | 66, 121, 194, 329, 424, 433, 506, 513, 769 | 66, 121, 194, 329, 420, 513, 741, 788 |

With a break of under 0.5 cm⁻¹ taken as none, the widest band in which ε is under −1 is 548.3–770.4 cm⁻¹ along x, 560.8–770.7 cm⁻¹ along y and 579.3–768.9 cm⁻¹ along z. Such a band can end within 1 cm⁻¹ of a mode, and so at a crossing that the table leaves out.

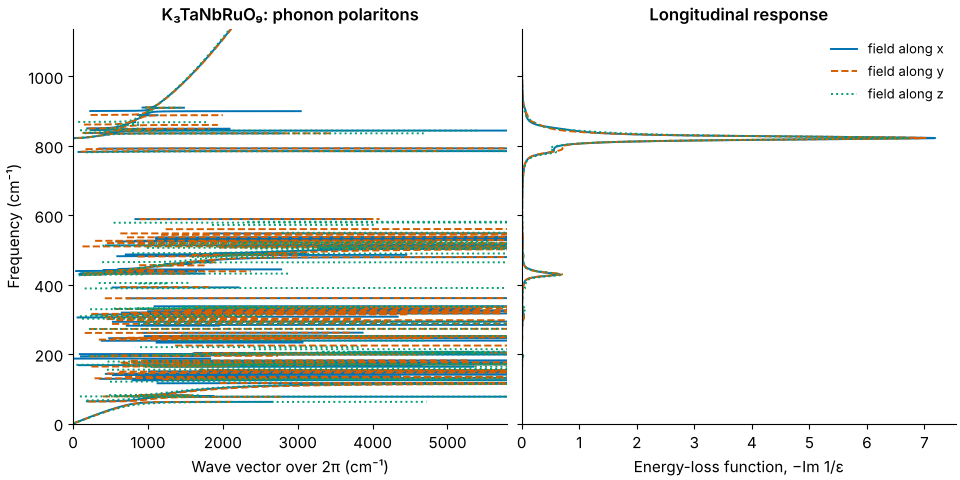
Left: the dispersion of light in ordering S67 (P1), without damping, for a field along each Cartesian axis. No wave travels where a curve is missing. Right: the energy-loss function with the assumed widths, which peaks at the longitudinal frequencies.

The widest ranges over which it is hyperbolic without a break, on a grid with steps of 0.19 cm⁻¹, are 508–529, 115–132 and 328–338 cm⁻¹.

## Ordering F1-11 (P1)

It stands for 50% of the polymorph at 300 K. Its modes are its own, so what follows isn't averaged with other orderings.

The modes are from r²SCAN+rVV10 with a Hubbard U of 3.45 eV on Ru, and the response to a field from HSE06, in our DFT code. The log of the vibrations tells of the spins and the U.

Light and a polar vibration of the same frequency mix into a phonon polariton. Its wave vector is k = 2πν√ε(ν), where ε(ν) is ε∞ plus each mode's S/(ν₀² − ν²). The strengths S follow from the Born charges and the modes, and are printed in the log of the infrared spectrum.

With ε∞ of 6.225, 6.582 and 6.456 along x, y and z, and without damping, these give the following. A dash marks a negative permittivity, at which no wave travels. Only the diagonal is used, which is approximate in a crystal of this low symmetry.

| cm⁻¹ | ε xx | ε yy | ε zz | k/2π along x, y, z's fields (cm⁻¹) |
| --- | --- | --- | --- | --- |
| 15.4 | 153.94 | 195.52 | 166.96 | 191 215 199 |
| 30.4 | 161.05 | 208.22 | 175.87 | 386 439 403 |
| 45.4 | 174.72 | 234.09 | 193.44 | 600 695 631 |
| 60.4 | 199.38 | 286.14 | 226.68 | 853 1022 909 |
| 75.4 | 248.25 | 415.41 | 299.19 | 1188 1537 1304 |
| 90.4 | 414.17 | 1326.64 | 620.42 | 1840 3293 2252 |
| 105.4 | 177.37 | -737.33 | -4763.30 | 1404 – – |
| 120.4 | -1769.92 | -447.17 | -783.62 | – – – |
| 135.4 | 388.66 | -148.59 | 541.10 | 2669 – 3150 |
| 150.4 | -277.20 | -140.88 | -514.66 | – – – |
| 165.4 | -73.72 | 221.01 | 281.24 | – 2459 2774 |
| 180.4 | 302.80 | 5.68 | -43.36 | 3139 430 – |
| 195.4 | -5.87 | 12.25 | 15.73 | – 684 775 |
| 210.4 | -218.58 | -129.90 | -182.80 | – – – |
| 225.4 | -78.06 | -91.34 | -59.16 | – – – |
| 240.4 | -61.80 | -47.09 | -51.69 | – – – |
| 255.4 | 84.42 | 0.17 | -28.04 | 2347 105 – |
| 270.4 | -34.85 | -22.84 | -4.44 | – – – |
| 285.4 | -35.94 | 59.71 | -27.39 | – 2205 – |
| 300.4 | -38.15 | -21.70 | -36.91 | – – – |
| 315.4 | -36.10 | -43.65 | -72.16 | – – – |
| 330.4 | -11.00 | -21.43 | -9.34 | – – – |
| 345.4 | -15.20 | -7.81 | -15.62 | – – – |
| 360.4 | -14.98 | 45.28 | -16.28 | – 2425 – |
| 375.4 | -7.95 | -12.84 | -10.24 | – – – |
| 390.4 | -8.92 | -10.16 | -9.56 | – – – |
| 405.4 | -4.95 | -7.41 | -5.42 | – – – |
| 420.4 | -1.46 | -1.36 | -1.46 | – – – |
| 435.4 | 2.55 | 3.24 | 2.39 | 695 784 674 |
| 450.4 | 4.38 | 6.20 | 5.04 | 942 1122 1011 |
| 465.4 | 9.69 | 16.46 | 13.21 | 1448 1888 1692 |
| 480.4 | 31.06 | 136.15 | 53.13 | 2677 5606 3502 |
| 495.4 | 19.89 | 6.78 | 22.01 | 2210 1290 2324 |
| 510.4 | 32.11 | 15.27 | 4.29 | 2892 1994 1057 |
| 525.4 | -337.24 | -66.49 | -515.52 | – – – |
| 540.4 | -22.75 | 50.65 | -9.62 | – 3846 – |
| 555.4 | 0.70 | -43.16 | -24.28 | 465 – – |
| 570.4 | -23.24 | -21.62 | -21.31 | – – – |
| 585.4 | -17.09 | -19.08 | -17.03 | – – – |
| 600.4 | -12.82 | -13.46 | -12.66 | – – – |
| 615.4 | -10.26 | -10.65 | -10.13 | – – – |
| 630.4 | -8.43 | -8.68 | -8.31 | – – – |
| 645.4 | -7.01 | -7.17 | -6.89 | – – – |
| 660.4 | -5.87 | -5.96 | -5.75 | – – – |
| 675.4 | -4.92 | -4.96 | -4.79 | – – – |
| 690.4 | -4.11 | -4.10 | -3.97 | – – – |
| 705.4 | -3.42 | -3.37 | -3.25 | – – – |
| 720.4 | -2.81 | -2.71 | -2.62 | – – – |
| 735.4 | -2.26 | -2.13 | -2.05 | – – – |
| 750.4 | -1.78 | -1.59 | -1.50 | – – – |
| 765.4 | -1.34 | -1.04 | -0.92 | – – – |
| 780.4 | -0.92 | 0.18 | 0.92 | – 332 749 |
| 795.4 | -0.51 | -0.25 | -0.59 | – – – |
| 810.4 | -0.36 | -0.58 | -0.57 | – – – |
| 825.4 | 0.01 | 0.03 | -0.03 | 95 150 – |
| 840.4 | 0.28 | 0.39 | 0.29 | 447 525 453 |
| 855.4 | 0.57 | 0.24 | 0.64 | 644 421 684 |
| 870.4 | 1.05 | 1.52 | 0.93 | 894 1072 842 |
| 885.4 | 1.01 | 1.04 | 1.05 | 892 904 907 |
| 900.4 | 1.08 | 1.30 | 1.28 | 937 1026 1019 |
| 915.4 | 1.35 | 1.52 | 1.48 | 1063 1128 1115 |
| 930.4 | 1.55 | 1.72 | 1.68 | 1160 1221 1207 |
| 945.4 | 1.73 | 1.91 | 1.86 | 1245 1306 1291 |
| 960.4 | 1.90 | 2.08 | 2.03 | 1323 1386 1369 |
| 975.4 | 2.05 | 2.24 | 2.19 | 1398 1461 1444 |
| 990.4 | 2.20 | 2.40 | 2.34 | 1469 1534 1515 |
| 1005.4 | 2.34 | 2.54 | 2.48 | 1537 1603 1584 |
| 1020.4 | 2.47 | 2.68 | 2.62 | 1602 1670 1650 |
| 1035.4 | 2.59 | 2.81 | 2.74 | 1666 1735 1714 |
| 1050.4 | 2.71 | 2.93 | 2.86 | 1728 1797 1777 |
| 1065.4 | 2.82 | 3.04 | 2.97 | 1788 1859 1837 |
| 1080.4 | 2.92 | 3.15 | 3.08 | 1846 1919 1897 |
| 1095.4 | 3.02 | 3.26 | 3.18 | 1904 1977 1955 |
| 1110.4 | 3.12 | 3.36 | 3.28 | 1960 2035 2012 |
| 1125.4 | 3.21 | 3.45 | 3.38 | 2015 2091 2068 |

Where some of the whole tensor's principal values are negative and others positive the crystal is hyperbolic, and guides light on cones. These are the ranges over which the number of negative values stays the same, leaving out those narrower than 3 cm⁻¹:

| From (cm⁻¹) | To (cm⁻¹) | Signs |
| --- | --- | --- |
| 94 | 100 | one principal value negative |
| 100 | 104 | two negative |
| 105 | 109 | one principal value negative |
| 110 | 114 | one principal value negative |
| 115 | 118 | two negative |
| 119 | 123 | all three negative |
| 123 | 128 | two negative |
| 131 | 136 | two negative |
| 136 | 147 | all three negative |
| 150 | 153 | all three negative |
| 153 | 157 | two negative |
| 186 | 194 | all three negative |
| 206 | 218 | all three negative |
| 224 | 229 | all three negative |
| 238 | 242 | all three negative |
| 248 | 254 | all three negative |
| 256 | 259 | all three negative |
| 262 | 267 | all three negative |
| 267 | 270 | all three negative |
| 271 | 276 | all three negative |
| 282 | 287 | two negative |
| 287 | 290 | all three negative |
| 290 | 299 | two negative |
| 310 | 314 | two negative |
| 314 | 324 | all three negative |
| 338 | 347 | all three negative |
| 352 | 356 | two negative |
| 362 | 366 | all three negative |
| 370 | 376 | all three negative |
| 381 | 385 | all three negative |
| 388 | 403 | all three negative |
| 404 | 425 | all three negative |
| 482 | 486 | one principal value negative |
| 486 | 489 | two negative |
| 505 | 511 | one principal value negative |
| 525 | 530 | two negative |
| 532 | 536 | all three negative |
| 541 | 546 | all three negative |
| 546 | 550 | two negative |
| 550 | 553 | all three negative |
| 557 | 560 | all three negative |
| 561 | 572 | all three negative |
| 572 | 579 | all three negative |
| 580 | 775 | all three negative |
| 776 | 783 | two negative |
| 783 | 792 | all three negative |
| 792 | 802 | two negative |
| 802 | 822 | all three negative |

A flat face binds a surface polariton near where ε rises through −1, and a small sphere resonates where it rises through −2. Taking each axis as if it were isotropic, and leaving out crossings that lie within 1 cm⁻¹ of a mode with strength along that axis:

| Axis | ε = −1 (cm⁻¹) | ε = −2 (cm⁻¹) |
| --- | --- | --- |
| x | 102, 127, 135, 147, 158, 173, 180, 196, 255, 298, 351, 422, 492, 555, 778, 803 | 102, 127, 135, 147, 158, 173, 180, 196, 255, 298, 351, 418, 492, 555, 743 |
| y | 99, 104, 154, 163, 195, 283, 310, 324, 359, 422, 484, 494, 505, 540, 548, 766, 788, 807 | 99, 104, 154, 163, 194, 282, 324, 351, 359, 418, 484, 493, 505, 540, 548, 739, 785, 804 |
| z | 95, 103, 107, 112, 116, 126, 134, 163, 194, 277, 293, 350, 369, 422, 489, 510, 524, 764, 791, 806 | 95, 103, 107, 112, 116, 126, 134, 163, 194, 277, 293, 350, 369, 418, 489, 510, 524, 549, 737, 787, 804 |

With a break of under 0.5 cm⁻¹ taken as none, the widest band in which ε is under −1 is 557.1–777.6 cm⁻¹ along x, 580.0–766.4 cm⁻¹ along y and 557.1–763.7 cm⁻¹ along z. Such a band can end within 1 cm⁻¹ of a mode, and so at a crossing that the table leaves out.

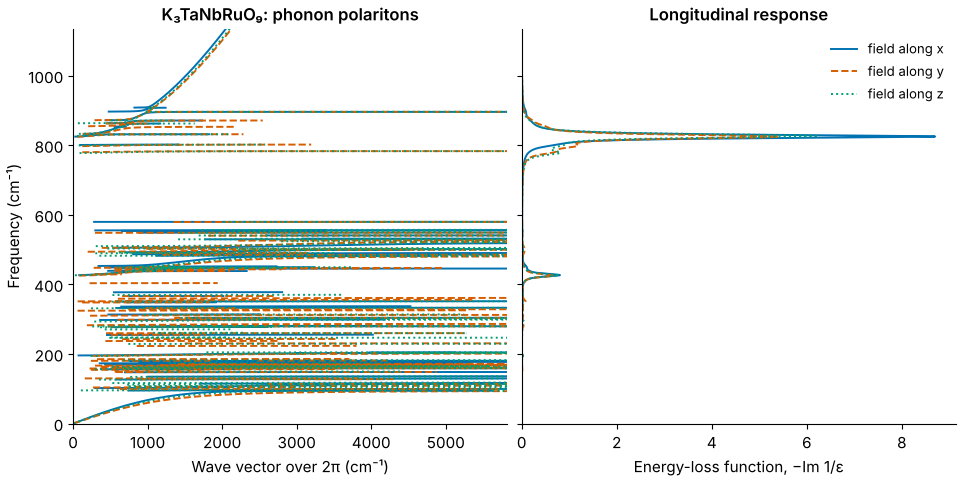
Left: the dispersion of light in ordering F1-11 (P1), without damping, for a field along each Cartesian axis. No wave travels where a curve is missing. Right: the energy-loss function with the assumed widths, which peaks at the longitudinal frequencies.

The widest ranges over which it is hyperbolic without a break, on a grid with steps of 0.19 cm⁻¹, are 482–495, 500–511 and 94–105 cm⁻¹.
